# Photoelasticity: HfMo3F22, polymorph S2

The nominal charges in HfMo3F22 are Hf +4, Mo +6 and F -1.

The modes are from r²SCAN+rVV10, and the response to a field from r²SCAN, in our DFT code.

A strain changes the refractive indices. The photoelastic tensor p is the slope of the inverse of ε∞ against the strain.

The relaxed cell was strained in each of the six ways, in both senses, with the atoms held at their fractional places. The stress in GPa, positive in tension, and the forces in eV/Å are from r²SCAN+rVV10 on a mesh of 6×3×3 k-points. ε∞ is from r²SCAN on a mesh of 4×2×2. Shears are engineering strains, and tensors are listed as xx, yy, zz, yz, xz and xy. Our DFT code returned:

```
strain xx +1%
stress 2.3148 0.8590 1.0942 0.1075 0.4809 0.1913
ε∞ 2.414362 2.389361 2.322707 -0.031257 -0.015288 -0.006178
F1 -0.09819 0.10439 0.03575
F2 -0.34974 -0.06724 -0.17046
F3 0.35091 0.07067 0.17296
F4 -0.08999 0.09924 0.02776
F5 -0.09331 -0.04887 0.09591
F6 0.09403 -0.09978 -0.03085
F7 -0.06883 0.09046 0.04959
F8 -0.35009 -0.06515 -0.17544
F9 0.09251 -0.09955 -0.03103
F10 0.06832 0.03159 -0.09750
F11 -0.06832 -0.03159 0.09750
F12 -0.12731 -0.05227 -0.09677
F13 0.06883 -0.09046 -0.04959
F14 0.33535 0.07066 0.16553
F15 -0.09075 0.09482 0.03036
F16 -0.33878 -0.06339 -0.16867
F17 0.09787 -0.10481 -0.03245
F18 0.09597 0.05337 -0.09422
F19 0.09337 0.04848 -0.08979
F20 -0.35091 -0.07067 -0.17296
F21 -0.09251 0.09955 0.03103
F22 0.35319 0.06968 0.16946
F23 0.35009 0.06515 0.17544
F24 -0.09765 -0.05226 0.09367
F25 0.08999 -0.09924 -0.02776
F26 -0.12694 -0.02823 -0.10602
F27 -0.09403 0.09978 0.03085
F28 0.09765 0.05226 -0.09367
F29 0.33878 0.06339 0.16867
F30 -0.09597 -0.05337 0.09422
F31 -0.09337 -0.04848 0.08979
F32 0.09075 -0.09482 -0.03036
F33 0.09331 0.04887 -0.09591
F34 -0.35319 -0.06968 -0.16946
F35 0.09025 0.05337 -0.08818
F36 -0.33535 -0.07066 -0.16553
F37 -0.09787 0.10481 0.03245
F38 0.09098 0.04999 -0.09151
F39 0.34974 0.06724 0.17046
F40 -0.09098 -0.04999 0.09151
F41 -0.09025 -0.05337 0.08818
F42 0.09819 -0.10439 -0.03575
F43 0.12731 0.05227 0.09677
F44 0.12694 0.02823 0.10602
Mo1 -0.01418 -0.00948 -0.00461
Mo2 0.00126 0.00970 -0.00379
Mo3 0.01418 0.00948 0.00461
Mo4 -0.00126 -0.00970 0.00379
Mo5 -0.01311 0.00185 -0.01010
Mo6 0.01311 -0.00185 0.01010
Hf1 -0.00128 -0.11905 0.04778
Hf2 0.00128 0.11905 -0.04778

strain xx -1%
stress -2.4472 -0.9058 -1.1763 -0.1259 -0.5492 -0.2195
ε∞ 2.402075 2.403885 2.331090 -0.034123 -0.016897 -0.006916
F1 0.09937 -0.10518 -0.03572
F2 0.37186 0.07441 0.18563
F3 -0.37317 -0.07772 -0.18921
F4 0.09179 -0.10158 -0.02800
F5 0.09530 0.05080 -0.09735
F6 -0.09600 0.10339 0.03096
F7 0.06738 -0.09176 -0.04951
F8 0.37153 0.07148 0.19169
F9 -0.09435 0.10122 0.03157
F10 -0.06777 -0.03263 0.09904
F11 0.06777 0.03263 -0.09904
F12 0.13738 0.06177 0.09640
F13 -0.06738 0.09176 0.04951
F14 -0.35756 -0.07709 -0.18279
F15 0.09220 -0.09672 -0.03116
F16 0.36119 0.07100 0.18555
F17 -0.10055 0.10889 0.03256
F18 -0.09837 -0.05485 0.09692
F19 -0.09484 -0.04945 0.09097
F20 0.37317 0.07772 0.18921
F21 0.09435 -0.10122 -0.03157
F22 -0.37557 -0.07703 -0.18489
F23 -0.37153 -0.07148 -0.19169
F24 0.10026 0.05522 -0.09699
F25 -0.09179 0.10158 0.02800
F26 0.13708 0.02173 0.11243
F27 0.09600 -0.10339 -0.03096
F28 -0.10026 -0.05522 0.09699
F29 -0.36119 -0.07100 -0.18555
F30 0.09837 0.05485 -0.09692
F31 0.09484 0.04945 -0.09097
F32 -0.09220 0.09672 0.03116
F33 -0.09530 -0.05080 0.09735
F34 0.37557 0.07703 0.18489
F35 -0.09169 -0.05431 0.08944
F36 0.35756 0.07709 0.18279
F37 0.10055 -0.10889 -0.03256
F38 -0.09350 -0.05324 0.09411
F39 -0.37186 -0.07441 -0.18563
F40 0.09350 0.05324 -0.09411
F41 0.09169 0.05431 -0.08944
F42 -0.09937 0.10518 0.03572
F43 -0.13738 -0.06177 -0.09640
F44 -0.13708 -0.02173 -0.11243
Mo1 0.01385 0.00964 0.00092
Mo2 -0.00225 -0.01605 0.00800
Mo3 -0.01385 -0.00964 -0.00092
Mo4 0.00225 0.01605 -0.00800
Mo5 0.01325 -0.00837 0.00961
Mo6 -0.01325 0.00837 -0.00961
Hf1 -0.00051 0.12367 -0.04893
Hf2 0.00051 -0.12367 0.04893

strain yy +1%
stress 0.8498 2.5609 0.8395 0.2622 -0.3138 -0.5466
ε∞ 2.400384 2.403556 2.320778 -0.031249 -0.016095 -0.008908
F1 -0.14479 0.38655 0.09567
F2 -0.05191 -0.03724 -0.03376
F3 0.05599 0.03853 0.03198
F4 -0.14192 0.41748 0.09470
F5 -0.04969 -0.10341 0.10312
F6 0.13805 -0.39544 -0.10716
F7 -0.15273 0.29812 0.13760
F8 -0.04547 -0.02575 -0.03136
F9 0.14263 -0.40168 -0.09572
F10 0.03783 0.04454 -0.08229
F11 -0.03783 -0.04454 0.08229
F12 -0.04428 -0.00187 -0.05824
F13 0.15273 -0.29812 -0.13760
F14 0.05923 0.03754 0.03739
F15 -0.14183 0.39585 0.08043
F16 -0.05113 -0.03434 -0.03258
F17 0.14067 -0.38781 -0.09947
F18 0.04863 0.09926 -0.09789
F19 0.05964 0.11437 -0.11478
F20 -0.05599 -0.03853 -0.03198
F21 -0.14263 0.40168 0.09572
F22 0.05335 0.03690 0.03419
F23 0.04547 0.02575 0.03136
F24 -0.04751 -0.09558 0.09894
F25 0.14192 -0.41748 -0.09470
F26 -0.02349 -0.12349 -0.05708
F27 -0.13805 0.39544 0.10716
F28 0.04751 0.09558 -0.09894
F29 0.05113 0.03434 0.03258
F30 -0.04863 -0.09926 0.09789
F31 -0.05964 -0.11437 0.11478
F32 0.14183 -0.39585 -0.08043
F33 0.04969 0.10341 -0.10312
F34 -0.05335 -0.03690 -0.03419
F35 0.05298 0.11231 -0.11078
F36 -0.05923 -0.03754 -0.03739
F37 -0.14067 0.38781 0.09947
F38 0.05018 0.10765 -0.10582
F39 0.05191 0.03724 0.03376
F40 -0.05018 -0.10765 0.10582
F41 -0.05298 -0.11231 0.11078
F42 0.14479 -0.38655 -0.09567
F43 0.04428 0.00187 0.05824
F44 0.02349 0.12349 0.05708
Mo1 -0.00047 0.01838 -0.00932
Mo2 0.00367 -0.01468 0.04839
Mo3 0.00047 -0.01838 0.00932
Mo4 -0.00367 0.01468 -0.04839
Mo5 0.00495 -0.00577 0.01695
Mo6 -0.00495 0.00577 -0.01695
Hf1 -0.12982 0.14955 0.10440
Hf2 0.12982 -0.14955 -0.10440

strain yy -1%
stress -0.9157 -2.7339 -0.8975 -0.3062 0.3479 0.6211
ε∞ 2.415878 2.389870 2.333011 -0.034084 -0.016220 -0.004364
F1 0.15937 -0.41180 -0.10503
F2 0.05327 0.03839 0.03415
F3 -0.05739 -0.03944 -0.03285
F4 0.15769 -0.44932 -0.10492
F5 0.05091 0.10578 -0.10556
F6 -0.15287 0.42561 0.11805
F7 0.16326 -0.31499 -0.14813
F8 0.04612 0.02564 0.03256
F9 -0.15817 0.43034 0.10606
F10 -0.03711 -0.04443 0.08357
F11 0.03711 0.04443 -0.08357
F12 0.04434 0.00303 0.05409
F13 -0.16326 0.31499 0.14813
F14 -0.06216 -0.03769 -0.04020
F15 0.15722 -0.42544 -0.08975
F16 0.05387 0.03631 0.03479
F17 -0.15652 0.41759 0.10942
F18 -0.05005 -0.10062 0.10145
F19 -0.06120 -0.11668 0.11825
F20 0.05739 0.03944 0.03285
F21 0.15817 -0.43034 -0.10606
F22 -0.05454 -0.03802 -0.03479
F23 -0.04612 -0.02564 -0.03256
F24 0.04879 0.09820 -0.10310
F25 -0.15769 0.44932 0.10492
F26 0.01805 0.13079 0.05619
F27 0.15287 -0.42561 -0.11805
F28 -0.04879 -0.09820 0.10310
F29 -0.05387 -0.03631 -0.03479
F30 0.05005 0.10062 -0.10145
F31 0.06120 0.11668 -0.11825
F32 -0.15722 0.42544 0.08975
F33 -0.05091 -0.10578 0.10556
F34 0.05454 0.03802 0.03479
F35 -0.05380 -0.11359 0.11383
F36 0.06216 0.03769 0.04020
F37 0.15652 -0.41759 -0.10942
F38 -0.05190 -0.11135 0.10987
F39 -0.05327 -0.03839 -0.03415
F40 0.05190 0.11135 -0.10987
F41 0.05380 0.11359 -0.11383
F42 -0.15937 0.41180 0.10503
F43 -0.04434 -0.00303 -0.05409
F44 -0.01805 -0.13079 -0.05619
Mo1 -0.00115 -0.02178 0.00543
Mo2 -0.00457 0.01069 -0.04753
Mo3 0.00115 0.02178 -0.00543
Mo4 0.00457 -0.01069 0.04753
Mo5 -0.00607 -0.00148 -0.01873
Mo6 0.00607 0.00148 0.01873
Hf1 0.13704 -0.15905 -0.11087
Hf2 -0.13704 0.15905 0.11087

strain zz +1%
stress 1.0945 0.8429 2.3150 -0.3837 -0.2585 0.3222
ε∞ 2.401958 2.389280 2.328833 -0.035866 -0.017223 -0.004756
F1 -0.03626 0.07165 0.05543
F2 -0.13649 -0.03567 -0.14269
F3 0.13161 0.03914 0.14288
F4 -0.02458 0.06325 0.04415
F5 -0.12843 -0.12690 0.33040
F6 0.02992 -0.07380 -0.05311
F7 -0.04362 0.09039 0.05295
F8 -0.14291 -0.03522 -0.15160
F9 0.03038 -0.06735 -0.05046
F10 0.15697 0.10657 -0.32235
F11 -0.15697 -0.10657 0.32235
F12 -0.04042 0.01376 -0.16840
F13 0.04362 -0.09039 -0.05295
F14 0.13088 0.04058 0.14753
F15 -0.03106 0.06748 0.05518
F16 -0.13769 -0.03721 -0.15156
F17 0.02971 -0.06939 -0.05032
F18 0.12171 0.13298 -0.32987
F19 0.11764 0.12363 -0.30461
F20 -0.13161 -0.03914 -0.14288
F21 -0.03038 0.06735 0.05046
F22 0.13372 0.03521 0.13902
F23 0.14291 0.03522 0.15160
F24 -0.12300 -0.12926 0.33807
F25 0.02458 -0.06325 -0.04415
F26 -0.06207 -0.03912 -0.09883
F27 -0.02992 0.07380 0.05311
F28 0.12300 0.12926 -0.33807
F29 0.13769 0.03721 0.15156
F30 -0.12171 -0.13298 0.32987
F31 -0.11764 -0.12363 0.30461
F32 0.03106 -0.06748 -0.05518
F33 0.12843 0.12690 -0.33040
F34 -0.13372 -0.03521 -0.13902
F35 0.11608 0.14416 -0.32274
F36 -0.13088 -0.04058 -0.14753
F37 -0.02971 0.06939 0.05032
F38 0.12254 0.13109 -0.32662
F39 0.13649 0.03567 0.14269
F40 -0.12254 -0.13109 0.32662
F41 -0.11608 -0.14416 0.32274
F42 0.03626 -0.07165 -0.05543
F43 0.04042 -0.01376 0.16840
F44 0.06207 0.03912 0.09883
Mo1 0.01380 -0.00821 0.00699
Mo2 -0.00533 0.01233 -0.04449
Mo3 -0.01380 0.00821 -0.00699
Mo4 0.00533 -0.01233 0.04449
Mo5 0.00915 -0.01043 -0.00714
Mo6 -0.00915 0.01043 0.00714
Hf1 0.12598 0.09743 -0.20138
Hf2 -0.12598 -0.09743 0.20138

strain zz -1%
stress -1.1759 -0.8941 -2.4433 0.4349 0.2972 -0.3597
ε∞ 2.414336 2.403951 2.324986 -0.029588 -0.015071 -0.008386
F1 0.03669 -0.07042 -0.05547
F2 0.14219 0.03716 0.14472
F3 -0.13716 -0.04012 -0.14671
F4 0.02499 -0.06372 -0.04420
F5 0.13995 0.13885 -0.34940
F6 -0.03063 0.07566 0.05332
F7 0.04220 -0.09129 -0.05166
F8 0.14857 0.03621 0.15471
F9 -0.03130 0.06707 0.05125
F10 -0.16944 -0.11713 0.34152
F11 0.16944 0.11713 -0.34152
F12 0.03923 -0.01558 0.16875
F13 -0.04220 0.09129 0.05166
F14 -0.13795 -0.04142 -0.15298
F15 0.03159 -0.06782 -0.05658
F16 0.14510 0.03964 0.15632
F17 -0.03101 0.07135 0.05022
F18 -0.13293 -0.14475 0.34991
F19 -0.12787 -0.13498 0.32156
F20 0.13716 0.04012 0.14671
F21 0.03130 -0.06707 -0.05125
F22 -0.13907 -0.03652 -0.14128
F23 -0.14857 -0.03621 -0.15471
F24 0.13447 0.14223 -0.35965
F25 -0.02499 0.06372 0.04420
F26 0.06469 0.03312 0.09759
F27 0.03063 -0.07566 -0.05332
F28 -0.13447 -0.14223 0.35965
F29 -0.14510 -0.03964 -0.15632
F30 0.13293 0.14475 -0.34991
F31 0.12787 0.13498 -0.32156
F32 -0.03159 0.06782 0.05658
F33 -0.13995 -0.13885 0.34940
F34 0.13907 0.03652 0.14128
F35 -0.12587 -0.15626 0.34078
F36 0.13795 0.04142 0.15298
F37 0.03101 -0.07135 -0.05022
F38 -0.13391 -0.14456 0.34638
F39 -0.14219 -0.03716 -0.14472
F40 0.13391 0.14456 -0.34638
F41 0.12587 0.15626 -0.34078
F42 -0.03669 0.07042 0.05547
F43 -0.03923 0.01558 -0.16875
F44 -0.06469 -0.03312 -0.09759
Mo1 -0.01692 0.00779 -0.01120
Mo2 0.00412 -0.01818 0.05122
Mo3 0.01692 -0.00779 0.01120
Mo4 -0.00412 0.01818 -0.05122
Mo5 -0.01169 0.00488 0.00643
Mo6 0.01169 -0.00488 -0.00643
Hf1 -0.14086 -0.10930 0.21895
Hf2 0.14086 0.10930 -0.21895

strain yz +2%
stress 0.2012 0.5240 -0.8617 1.7176 0.6983 -0.6808
ε∞ 2.410139 2.398212 2.319645 -0.021141 -0.013876 -0.010230
F1 -0.08881 0.18993 0.14743
F2 -0.07287 -0.07444 -0.07404
F3 0.09149 0.07346 0.08417
F4 -0.07469 0.19421 0.13687
F5 0.12565 0.21273 -0.28502
F6 0.08119 -0.20692 -0.15545
F7 -0.12900 0.22599 0.13911
F8 -0.06948 -0.07413 -0.07385
F9 0.08301 -0.19184 -0.14603
F10 -0.12659 -0.10028 0.23632
F11 0.12659 0.10028 -0.23632
F12 -0.04458 -0.09697 0.03955
F13 0.12900 -0.22599 -0.13911
F14 0.08510 0.08216 0.08490
F15 -0.06334 0.15523 0.13383
F16 -0.06765 -0.07281 -0.07609
F17 0.08311 -0.20342 -0.14888
F18 -0.12787 -0.21181 0.29276
F19 -0.12953 -0.23076 0.27484
F20 -0.09149 -0.07346 -0.08417
F21 -0.08301 0.19184 0.14603
F22 0.07546 0.07582 0.07345
F23 0.06948 0.07413 0.07385
F24 0.12863 0.20600 -0.29391
F25 0.07469 -0.19421 -0.13687
F26 0.00690 -0.09514 -0.06839
F27 -0.08119 0.20692 0.15545
F28 -0.12863 -0.20600 0.29391
F29 0.06765 0.07281 0.07609
F30 0.12787 0.21181 -0.29276
F31 0.12953 0.23076 -0.27484
F32 0.06334 -0.15523 -0.13383
F33 -0.12565 -0.21273 0.28502
F34 -0.07546 -0.07582 -0.07345
F35 -0.13528 -0.23763 0.31872
F36 -0.08510 -0.08216 -0.08490
F37 -0.08311 0.20342 0.14888
F38 -0.13072 -0.22293 0.29913
F39 0.07287 0.07444 0.07404
F40 0.13072 0.22293 -0.29913
F41 0.13528 0.23763 -0.31872
F42 0.08881 -0.18993 -0.14743
F43 0.04458 0.09697 -0.03955
F44 -0.00690 0.09514 0.06839
Mo1 0.00473 -0.00099 -0.01651
Mo2 0.00782 0.08078 0.05283
Mo3 -0.00473 0.00099 0.01651
Mo4 -0.00782 -0.08078 -0.05283
Mo5 0.01518 0.04506 -0.00397
Mo6 -0.01518 -0.04506 0.00397
Hf1 -0.28037 0.17835 0.28797
Hf2 0.28037 -0.17835 -0.28797

strain yz -2%
stress -0.2644 -0.6113 0.7743 -1.7058 -0.6495 0.6799
ε∞ 2.406469 2.395603 2.334605 -0.044410 -0.018581 -0.002680
F1 0.09370 -0.20163 -0.14917
F2 0.07617 0.07764 0.07489
F3 -0.09582 -0.07639 -0.08516
F4 0.07855 -0.20643 -0.13820
F5 -0.11304 -0.20340 0.26500
F6 -0.08584 0.22204 0.15789
F7 0.13609 -0.24089 -0.14257
F8 0.07181 0.07669 0.07547
F9 -0.08782 0.20453 0.14827
F10 0.12034 0.09897 -0.22299
F11 -0.12034 -0.09897 0.22299
F12 0.04138 0.09439 -0.03800
F13 -0.13609 0.24089 0.14257
F14 -0.09119 -0.08431 -0.08897
F15 0.06810 -0.16860 -0.13532
F16 0.07207 0.07655 0.07859
F17 -0.08852 0.21804 0.15059
F18 0.11487 0.20219 -0.27062
F19 0.11647 0.22177 -0.25370
F20 0.09582 0.07639 0.08516
F21 0.08782 -0.20453 -0.14827
F22 -0.07866 -0.07884 -0.07433
F23 -0.07181 -0.07669 -0.07547
F24 -0.11622 -0.19654 0.27161
F25 -0.07855 0.20643 0.13820
F26 -0.00628 0.09461 0.06641
F27 0.08584 -0.22204 -0.15789
F28 0.11622 0.19654 -0.27161
F29 -0.07207 -0.07655 -0.07859
F30 -0.11487 -0.20219 0.27062
F31 -0.11647 -0.22177 0.25370
F32 -0.06810 0.16860 0.13532
F33 0.11304 0.20340 -0.26500
F34 0.07866 0.07884 0.07433
F35 0.12193 0.22618 -0.29507
F36 0.09119 0.08431 0.08897
F37 0.08852 -0.21804 -0.15059
F38 0.11701 0.21120 -0.27606
F39 -0.07617 -0.07764 -0.07489
F40 -0.11701 -0.21120 0.27606
F41 -0.12193 -0.22618 0.29507
F42 -0.09370 0.20163 0.14917
F43 -0.04138 -0.09439 0.03800
F44 0.00628 -0.09461 -0.06641
Mo1 -0.00711 0.00280 0.01263
Mo2 -0.00765 -0.08578 -0.05016
Mo3 0.00711 -0.00280 -0.01263
Mo4 0.00765 0.08578 0.05016
Mo5 -0.01722 -0.04862 -0.00025
Mo6 0.01722 0.04862 0.00025
Hf1 0.28661 -0.18943 -0.28537
Hf2 -0.28661 0.18943 0.28537

strain xz +2%
stress 0.9533 -0.6941 -0.6333 0.6787 2.2611 0.1808
ε∞ 2.411494 2.392522 2.325126 -0.030338 -0.000560 -0.005359
F1 0.07307 -0.08712 -0.07721
F2 -0.33868 -0.06726 -0.27165
F3 0.34413 0.08404 0.26835
F4 0.05754 -0.07561 -0.05525
F5 0.20962 0.12417 -0.28664
F6 -0.06626 0.08980 0.06563
F7 0.08983 -0.15097 -0.06732
F8 -0.34248 -0.06087 -0.28625
F9 -0.06423 0.07964 0.06742
F10 -0.18368 -0.12275 0.32746
F11 0.18368 0.12275 -0.32746
F12 -0.17061 -0.09019 -0.03527
F13 -0.08983 0.15097 0.06732
F14 0.32887 0.07741 0.26670
F15 0.06240 -0.06576 -0.06410
F16 -0.33215 -0.06288 -0.27323
F17 -0.06654 0.08348 0.06369
F18 -0.20137 -0.12625 0.26858
F19 -0.19596 -0.13011 0.26556
F20 -0.34413 -0.08404 -0.26835
F21 0.06423 -0.07964 -0.06742
F22 0.34015 0.07128 0.26750
F23 0.34248 0.06087 0.28625
F24 0.20499 0.12935 -0.28089
F25 -0.05754 0.07561 0.05525
F26 -0.17745 0.01516 -0.13203
F27 0.06626 -0.08980 -0.06563
F28 -0.20499 -0.12935 0.28089
F29 0.33215 0.06288 0.27323
F30 0.20137 0.12625 -0.26858
F31 0.19596 0.13011 -0.26556
F32 -0.06240 0.06576 0.06410
F33 -0.20962 -0.12417 0.28664
F34 -0.34015 -0.07128 -0.26750
F35 -0.18961 -0.13304 0.25797
F36 -0.32887 -0.07741 -0.26670
F37 0.06654 -0.08348 -0.06369
F38 -0.20126 -0.12755 0.27327
F39 0.33868 0.06726 0.27165
F40 0.20126 0.12755 -0.27327
F41 0.18961 0.13304 -0.25797
F42 -0.07307 0.08712 0.07721
F43 0.17061 0.09019 0.03527
F44 0.17745 -0.01516 0.13203
Mo1 -0.02277 0.00159 0.02840
Mo2 0.00058 0.00664 -0.00519
Mo3 0.02277 -0.00159 -0.02840
Mo4 -0.00058 -0.00664 0.00519
Mo5 -0.02871 0.01706 0.02445
Mo6 0.02871 -0.01706 -0.02445
Hf1 0.05358 -0.37042 0.32092
Hf2 -0.05358 0.37042 -0.32092

strain xz -2%
stress -1.1076 0.6278 0.4773 -0.6690 -2.3046 -0.2312
ε∞ 2.405367 2.400955 2.329215 -0.034969 -0.031632 -0.007672
F1 -0.07067 0.08561 0.07490
F2 0.37363 0.07889 0.29161
F3 -0.37935 -0.09648 -0.28942
F4 -0.05530 0.07265 0.05289
F5 -0.19964 -0.11284 0.26425
F6 0.06409 -0.08461 -0.06332
F7 -0.08979 0.14458 0.06590
F8 0.37841 0.07134 0.30920
F9 0.06162 -0.07743 -0.06471
F10 0.17448 0.11251 -0.30165
F11 -0.17448 -0.11251 0.30165
F12 0.17153 0.09520 0.03773
F13 0.08979 -0.14458 -0.06590
F14 -0.36487 -0.08918 -0.29026
F15 -0.05921 0.06204 0.06077
F16 0.36874 0.07526 0.29687
F17 0.06328 -0.07809 -0.06122
F18 0.19181 0.11568 -0.24623
F19 0.18562 0.11969 -0.24537
F20 0.37935 0.09648 0.28942
F21 -0.06162 0.07743 0.06471
F22 -0.37462 -0.08319 -0.28696
F23 -0.37841 -0.07134 -0.30920
F24 -0.19568 -0.11743 0.25698
F25 0.05530 -0.07265 -0.05289
F26 0.19673 -0.02300 0.14718
F27 -0.06409 0.08461 0.06332
F28 0.19568 0.11743 -0.25698
F29 -0.36874 -0.07526 -0.29687
F30 -0.19181 -0.11568 0.24623
F31 -0.18562 -0.11969 0.24537
F32 0.05921 -0.06204 -0.06077
F33 0.19964 0.11284 -0.26425
F34 0.37462 0.08319 0.28696
F35 0.18203 0.12334 -0.23933
F36 0.36487 0.08918 0.29026
F37 -0.06328 0.07809 0.06122
F38 0.19179 0.11514 -0.25109
F39 -0.37363 -0.07889 -0.29161
F40 -0.19179 -0.11514 0.25109
F41 -0.18203 -0.12334 0.23933
F42 0.07067 -0.08561 -0.07490
F43 -0.17153 -0.09520 -0.03773
F44 -0.19673 0.02300 -0.14718
Mo1 0.01919 -0.00210 -0.03342
Mo2 0.00019 -0.01508 0.01449
Mo3 -0.01919 0.00210 0.03342
Mo4 -0.00019 0.01508 -0.01449
Mo5 0.02619 -0.02603 -0.02358
Mo6 -0.02619 0.02603 0.02358
Hf1 -0.07685 0.36388 -0.31090
Hf2 0.07685 -0.36388 0.31090

strain xy +2%
stress 0.3792 -1.2248 0.6474 -0.6961 0.2098 1.8531
ε∞ 2.409634 2.393025 2.328577 -0.034311 -0.015301 0.007211
F1 0.22620 -0.31952 -0.10020
F2 -0.14111 -0.11937 -0.07382
F3 0.13702 0.12929 0.08385
F4 0.21591 -0.32104 -0.08296
F5 -0.10537 -0.10091 0.11973
F6 -0.22018 0.31289 0.09569
F7 0.16968 -0.29176 -0.15233
F8 -0.13728 -0.11113 -0.06806
F9 -0.21895 0.31492 0.09346
F10 0.05968 0.03288 -0.11404
F11 -0.05968 -0.03288 0.11404
F12 -0.08540 -0.05783 -0.08797
F13 -0.16968 0.29176 0.15233
F14 0.13905 0.12891 0.07701
F15 0.21136 -0.32643 -0.07866
F16 -0.13222 -0.12003 -0.07096
F17 -0.22705 0.31991 0.09201
F18 0.11166 0.10535 -0.12430
F19 0.10668 0.12307 -0.13077
F20 -0.13702 -0.12929 -0.08385
F21 0.21895 -0.31492 -0.09346
F22 0.14059 0.12182 0.07351
F23 0.13728 0.11113 0.06806
F24 -0.11230 -0.09718 0.12351
F25 -0.21591 0.32104 0.08296
F26 -0.05447 0.04297 0.01486
F27 0.22018 -0.31289 -0.09569
F28 0.11230 0.09718 -0.12351
F29 0.13222 0.12003 0.07096
F30 -0.11166 -0.10535 0.12430
F31 -0.10668 -0.12307 0.13077
F32 -0.21136 0.32643 0.07866
F33 0.10537 0.10091 -0.11973
F34 -0.14059 -0.12182 -0.07351
F35 0.11266 0.11293 -0.12979
F36 -0.13905 -0.12891 -0.07701
F37 0.22705 -0.31991 -0.09201
F38 0.10921 0.10166 -0.12305
F39 0.14111 0.11937 0.07382
F40 -0.10921 -0.10166 0.12305
F41 -0.11266 -0.11293 0.12979
F42 -0.22620 0.31952 0.10020
F43 0.08540 0.05783 0.08797
F44 0.05447 -0.04297 -0.01486
Mo1 -0.01781 -0.01326 0.01626
Mo2 0.00340 0.00944 0.00644
Mo3 0.01781 0.01326 -0.01626
Mo4 -0.00340 -0.00944 -0.00644
Mo5 -0.00176 -0.01028 0.01209
Mo6 0.00176 0.01028 -0.01209
Hf1 -0.15306 -0.31699 -0.30566
Hf2 0.15306 0.31699 0.30566

strain xy -2%
stress -0.4415 1.1086 -0.7143 0.6652 -0.2006 -1.8185
ε∞ 2.407382 2.400882 2.325520 -0.031157 -0.016965 -0.020431
F1 -0.21517 0.29540 0.09075
F2 0.14866 0.11921 0.07647
F3 -0.14519 -0.12849 -0.08782
F4 -0.20643 0.29594 0.07479
F5 0.10906 0.10303 -0.12574
F6 0.21047 -0.28752 -0.08610
F7 -0.16329 0.27103 0.14087
F8 0.14329 0.10984 0.07078
F9 0.20833 -0.29071 -0.08412
F10 -0.05872 -0.03370 0.11763
F11 0.05872 0.03370 -0.11763
F12 0.09705 0.06543 0.09108
F13 0.16329 -0.27103 -0.14087
F14 -0.14911 -0.12833 -0.08272
F15 -0.20042 0.30054 0.07000
F16 0.14112 0.12036 0.07537
F17 0.21561 -0.29279 -0.08291
F18 -0.11588 -0.10744 0.13186
F19 -0.11101 -0.12598 0.13882
F20 0.14519 0.12849 0.08782
F21 -0.20833 0.29071 0.08412
F22 -0.14810 -0.12152 -0.07660
F23 -0.14329 -0.10984 -0.07078
F24 0.11649 0.09990 -0.13127
F25 0.20643 -0.29594 -0.07479
F26 0.04791 -0.03910 -0.01697
F27 -0.21047 0.28752 0.08610
F28 -0.11649 -0.09990 0.13127
F29 -0.14112 -0.12036 -0.07537
F30 0.11588 0.10744 -0.13186
F31 0.11101 0.12598 -0.13882
F32 0.20042 -0.30054 -0.07000
F33 -0.10906 -0.10303 0.12574
F34 0.14810 0.12152 0.07660
F35 -0.11637 -0.11545 0.13702
F36 0.14911 0.12833 0.08272
F37 -0.21561 0.29279 0.08291
F38 -0.11365 -0.10543 0.13062
F39 -0.14866 -0.11921 -0.07647
F40 0.11365 0.10543 -0.13062
F41 0.11637 0.11545 -0.13702
F42 0.21517 -0.29540 -0.09075
F43 -0.09705 -0.06543 -0.09108
F44 -0.04791 0.03910 0.01697
Mo1 0.01514 0.01327 -0.01911
Mo2 -0.00586 -0.01197 -0.00785
Mo3 -0.01514 -0.01327 0.01911
Mo4 0.00586 0.01197 0.00785
Mo5 -0.00109 0.00512 -0.01455
Mo6 0.00109 -0.00512 0.01455
Hf1 0.17271 0.31275 0.30123
Hf2 -0.17271 -0.31275 -0.30123
```

For the strain xx, ε∞ xx has the slope (2.414362 − 2.402075)/0.02 = 0.6144. The slope of the inverse is −ε∞⁻¹ (slope) ε∞⁻¹. Here and for the indices, ε∞ is the unstrained one of the permittivity's run, from a mesh of 4×2×2, whose xx, yy, zz, yz, xz and xy are 2.4081, 2.3965, 2.3268, -0.0327, -0.0161, -0.0066. With the light's pairs xx, yy, zz, yz, xz and xy as rows and the strains as columns, and averaged over the symmetry, p with the atoms held is:

```
-0.106   0.134   0.107  -0.016  -0.028  -0.010
 0.126  -0.120   0.129  -0.014   0.036   0.034
 0.077   0.112  -0.034   0.066   0.016  -0.014
-0.023  -0.025   0.057  -0.103  -0.020   0.014
-0.015   0.001   0.019  -0.020  -0.139  -0.009
-0.007   0.039  -0.030   0.032  -0.012  -0.120
```

The strain's forces shift the atoms by the inverse of the force constants times those forces, and the Raman tensors turn the shifts into a further change of ε∞, 4π/V times their product. That adds:

```
 0.434   0.165   0.174  -0.002   0.021   0.008
 0.167   0.441   0.170   0.010  -0.023  -0.036
 0.173   0.173   0.441  -0.007  -0.017   0.021
-0.003   0.012  -0.005   0.131   0.021  -0.020
 0.023  -0.013  -0.019   0.017   0.148   0.000
 0.010  -0.031   0.019  -0.021  -0.001   0.135
```

So the whole tensor is:

```
 0.328   0.298   0.281  -0.018  -0.008  -0.002
 0.293   0.322   0.299  -0.004   0.013  -0.002
 0.250   0.285   0.407   0.059  -0.001   0.007
-0.026  -0.014   0.052   0.027   0.000  -0.007
 0.008  -0.012   0.001  -0.003   0.009  -0.009
 0.003   0.008  -0.011   0.011  -0.013   0.015
```

The strain xz was repeated from a mesh of 6×3×3, which returned these values of ε∞ for its two senses:

```
2.411612 2.392569 2.325181 -0.030343 -0.000537 -0.005359
2.405490 2.400999 2.329284 -0.034973 -0.031665 -0.007674
```

Its largest entry is p₃₃ = 0.407. The tests of the frequencies move the ions' part by up to 0.0033, and the Raman tensors' error by up to 0.0002. That repeat moves its column by up to 0.0003. In quadrature, and rounded up, that is ±0.004. The cutoff and the size of the strains weren't tested.

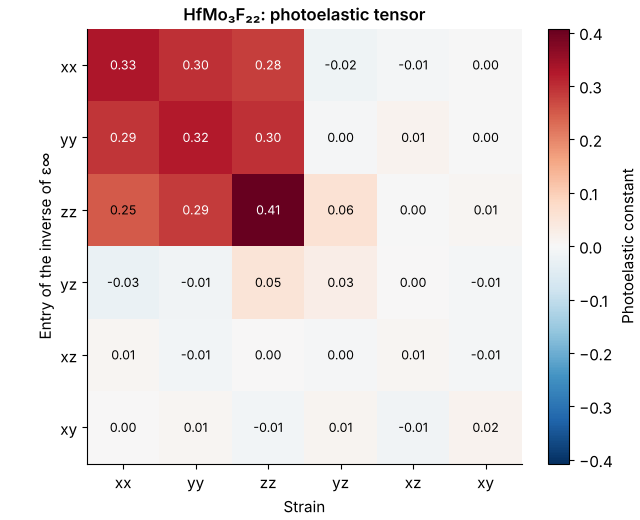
The photoelastic constants of polymorph S2 of HfMo3F22, with the atoms free: the change of each entry of the inverse of ε∞ for each strain.

The same stresses and forces give the elastic constants in GPa, with the atoms free:

```
27.7  10.7   7.6  -1.9   0.2   0.1
10.7  26.4   9.2  -2.3  -0.7  -0.5
 7.6   9.2  29.6   4.0  -1.1   0.1
-1.9  -2.3   4.0   8.8   0.1  -0.3
 0.2  -0.7  -1.1   0.1   8.3  -0.5
 0.1  -0.5   0.1  -0.3  -0.5   8.7
```

Their inverse gives the strains for a pressure of 1 GPa as -2.1816, -2.1657, -2.1538, -0.0370, -0.4271, -0.1212%. Through p, ε∞ then changes by 0.11386, 0.11391 and 0.11062 along x, y and z, and over 2n that is 0.03669, 0.03679 and 0.03626 in the index for each GPa.

Sound bends light in proportion to n⁶p²/ρv³. The density ρ is 4153 kg/m³, and the speed v of a compression along each axis, taken as √(C/ρ) with that axis's own constant, is 2585, 2522 and 2671 m/s. With the light's polarisation as rows and the sound's direction as columns, the figures in 10⁻¹⁵ s³/kg are:

```
20.94  18.67  13.97
16.42  21.38  15.55
10.96  15.41  26.42
```

That leaves out the coupling to shear waves along an axis of low symmetry.

The error bars are numerical, and rounded up. They leave out the functional's own error, which is usually the larger, and all effects of temperature.

These are this log's own runs. The modes and the unstrained crystal's tensors are from those of the earlier logs, whose wall times name their builds.

```
Our DFT code, r²SCAN+rVV10, the stress and forces of a strained cell: 52 atoms (P-1 at rest), 6×3×3 k-points, 500 eV, 8 s (median of 12 runs) on one NVIDIA H100 GPU
Our DFT code, r²SCAN, ε∞ of a strained cell: 52 atoms (P-1 at rest), 4×2×2 k-points, 500 eV, 104 s (median of 12 runs) on one NVIDIA H100 GPU; the unmoved cell's ε∞ took 5 s, but in a newer build
Our DFT code, r²SCAN, ε∞ of a strained cell, from a finer mesh: 52 atoms (P-1 at rest), 6×3×3 k-points, 500 eV, 4.7 min (median of 2 runs) on one NVIDIA H100 GPU
```
